# The electronic properties of each polymorph of Ba4SnW3O14

The nominal charges in Ba4SnW3O14 are Ba +2, Sn +2, W +6 and O -2. A search with a learned interatomic potential found its low states, of which a few were chosen to stand for the rest. The states were relaxed in DFT (VASP 6.6.1, r²SCAN+rVV10, PAW, a cutoff of 600 eV, no spin-orbit coupling and no U), keeping their symmetry. They were picked by the potential's energies, as the lowest states of the close polymorphs and of some unlike ones, with samples of the orderings, so some low states are left out. The relaxations used a coarser k-mesh than the final energies and bands. A structure is given by its space group, its conventional cell in Å and degrees, and one atom of each site, with its Wyckoff position and fractional coordinates. Wave vectors and meshes refer to the primitive cell that was calculated, which isn't always the one printed. An atom's neighbours are those within 1.2 times the distance of its nearest, with each distance scaled by the two atoms' covalent radii, and any within the sum of those radii.

The states, with their space group (at a looser tolerance than in the listed structures), their energy in meV per atom above the lowest in DFT and in the learned potential, their volume in Å³/atom, and their r²SCAN+rVV10 gap in eV:
S1 (an ordered state), Cm: 0.0, 0.0, 15.26, 3.01 (4.49 in the hybrid)
S2 (an ordered state), Cm: +0.6, +0.1, 15.31, 3.01 (4.49 in the hybrid)
S3 (an ordered state), Cm: +0.9, +0.4, 15.27, 3.00 (4.47 in the hybrid)
S5 (an ordered state), Cm: +1.8, +1.0, 15.35, 3.02 (4.51 in the hybrid)
S9 (an ordered state), P1: +3.8, +3.5, 15.31, 2.94 (4.41 in the hybrid)
F1-1 (one ordering of polymorph F1), P1: +5.3, +4.5, 15.67, 3.14 (4.63 in the hybrid)
S16 (an ordered state), C2: +6.0, +5.7, 15.32, 3.16 (4.67 in the hybrid)
S20 (an ordered state), Cm: +7.2, +6.2, 15.81, 3.47 (4.98 in the hybrid)
S22 (an ordered state), P1: +7.7, +6.7, 15.45, 2.77 (4.23 in the hybrid)
S19 (an ordered state), P1: +7.9, +6.1, 16.00, 2.97 (4.48 in the hybrid)
S29 (an ordered state), P1: +14.6, +8.5, 16.80, 3.28 (4.87 in the hybrid)
S98 (an ordered state), Ama2: +17.6, +17.7, 15.60, 2.82 (4.28 in the hybrid)
S74 (an ordered state), P1: +24.6, +15.2, 17.45, 3.34 (4.88 in the hybrid)
S66 (an ordered state of polymorph S74), P1: +24.6, +14.6, 17.41, 3.35 (4.89 in the hybrid)
S69 (an ordered state), Cc: +25.5, +14.7, 17.45, 3.38 (4.93 in the hybrid)
S188 (an ordered state), Cm: +25.9, +23.6, 15.74, 2.90 (4.40 in the hybrid)
F1-SQS (a special quasirandom structure of polymorph F1), P1: +59.6, +60.4, 15.23, 2.73 (4.16 in the hybrid)
The hybrid's share of exact exchange is 1/ε∞. For S29, S98, S188, F1-SQS, S5, S66, S74, S2, S3, S69, S22, S20, S9, F1-1, S16 and S19 it was taken from another low structure's ε∞. Any other ordering takes its framework's.

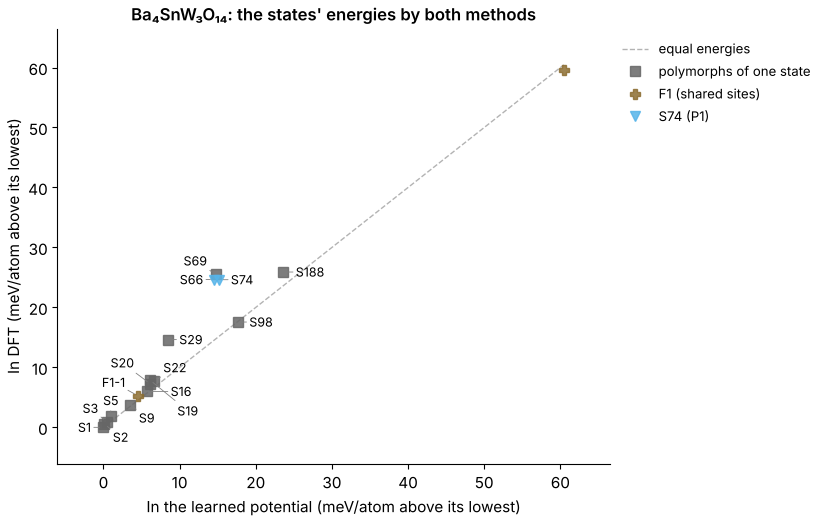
The static energies of the 17 states relaxed in r²SCAN+rVV10 against the learned potential's, by polymorph. Both put S1 lowest. After a common shift the two differ by 3.8 meV/atom, as a root mean square.

## Each polymorph's properties

The polymorphs' properties are for static structures, with no thermal expansion and no shift of the gap by vibrations.

Polymorph S1, which is taken as one ordered structure:
volume: 15.26 Å³/atom
r²SCAN+rVV10 gap: 3.010 eV
r²SCAN+rVV10 direct gap: 3.188 eV
gap in the hybrid: 4.491 eV
mean inverse hole mass: 0.21 per electron mass
mean inverse electron mass: 0.82 per electron mass
framework's ε∞: 4.47

Polymorph S2, which is taken as one ordered structure:
volume: 15.31 Å³/atom
r²SCAN+rVV10 gap: 3.014 eV
r²SCAN+rVV10 direct gap: 3.014 eV
gap in the hybrid: 4.490 eV
mean inverse hole mass: 0.19 per electron mass
mean inverse electron mass: 0.80 per electron mass

Polymorph S3, which is taken as one ordered structure:
volume: 15.27 Å³/atom
r²SCAN+rVV10 gap: 2.997 eV
r²SCAN+rVV10 direct gap: 2.997 eV
gap in the hybrid: 4.468 eV
mean inverse hole mass: 0.25 per electron mass
mean inverse electron mass: 0.81 per electron mass

Polymorph S5, which is taken as one ordered structure:
volume: 15.35 Å³/atom
r²SCAN+rVV10 gap: 3.016 eV
r²SCAN+rVV10 direct gap: 3.202 eV
gap in the hybrid: 4.514 eV
mean inverse hole mass: 0.42 per electron mass
mean inverse electron mass: 0.80 per electron mass

Polymorph S9, which is taken as one ordered structure:
volume: 15.31 Å³/atom
r²SCAN+rVV10 gap: 2.944 eV
r²SCAN+rVV10 direct gap: 3.047 eV
gap in the hybrid: 4.411 eV
mean inverse hole mass: 0.26 per electron mass
mean inverse electron mass: 0.71 per electron mass

Polymorph F1, from its one ordering with a weight in DFT, F1-1:
volume: 15.67 Å³/atom
r²SCAN+rVV10 gap: 3.138 eV
r²SCAN+rVV10 direct gap: 3.138 eV
gap in the hybrid: 4.626 eV
mean inverse hole mass: 0.17 per electron mass
mean inverse electron mass: 0.29 per electron mass

Polymorph S16, which is taken as one ordered structure:
volume: 15.32 Å³/atom
r²SCAN+rVV10 gap: 3.161 eV
r²SCAN+rVV10 direct gap: 3.268 eV
gap in the hybrid: 4.666 eV
mean inverse hole mass: 0.29 per electron mass
mean inverse electron mass: 0.47 per electron mass

Polymorph S20, which is taken as one ordered structure:
volume: 15.81 Å³/atom
r²SCAN+rVV10 gap: 3.474 eV
r²SCAN+rVV10 direct gap: 3.502 eV
gap in the hybrid: 4.984 eV
mean inverse hole mass: 0.10 per electron mass
mean inverse electron mass: 0.49 per electron mass

Polymorph S22, which is taken as one ordered structure:
volume: 15.45 Å³/atom
r²SCAN+rVV10 gap: 2.768 eV
r²SCAN+rVV10 direct gap: 2.830 eV
gap in the hybrid: 4.233 eV
mean inverse hole mass: 0.45 per electron mass
mean inverse electron mass: 0.65 per electron mass

Polymorph S19, which is taken as one ordered structure:
volume: 16.00 Å³/atom
r²SCAN+rVV10 gap: 2.973 eV
r²SCAN+rVV10 direct gap: 3.029 eV
gap in the hybrid: 4.476 eV
mean inverse hole mass: 0.20 per electron mass
mean inverse electron mass: 0.26 per electron mass

Polymorph S29, which is taken as one ordered structure:
volume: 16.80 Å³/atom
r²SCAN+rVV10 gap: 3.278 eV
r²SCAN+rVV10 direct gap: 3.331 eV
gap in the hybrid: 4.875 eV
mean inverse hole mass: 0.16 per electron mass
mean inverse electron mass: 0.15 per electron mass

Polymorph S98, which is taken as one ordered structure:
volume: 15.60 Å³/atom
r²SCAN+rVV10 gap: 2.823 eV
r²SCAN+rVV10 direct gap: 2.916 eV
gap in the hybrid: 4.283 eV
mean inverse hole mass: 0.30 per electron mass
mean inverse electron mass: 0.03 per electron mass

Polymorph S74, which is taken as one ordered structure:
volume: 17.45 Å³/atom
r²SCAN+rVV10 gap: 3.343 eV
r²SCAN+rVV10 direct gap: 3.343 eV
gap in the hybrid: 4.885 eV
mean inverse hole mass: 0.15 per electron mass
mean inverse electron mass: 0.05 per electron mass

Polymorph S69, which is taken as one ordered structure:
volume: 17.45 Å³/atom
r²SCAN+rVV10 gap: 3.376 eV
r²SCAN+rVV10 direct gap: 3.389 eV
gap in the hybrid: 4.931 eV
mean inverse hole mass: 0.18 per electron mass
mean inverse electron mass: 0.20 per electron mass

Polymorph S188, which is taken as one ordered structure:
volume: 15.74 Å³/atom
r²SCAN+rVV10 gap: 2.905 eV
r²SCAN+rVV10 direct gap: 2.944 eV
gap in the hybrid: 4.397 eV
mean inverse hole mass: 0.09 per electron mass
mean inverse electron mass: 0.60 per electron mass

The mean density of states of polymorph F1 at 300 K, per eV and atom, every 0.2 eV from -8 eV, with each ordering's valence top or Fermi level at 0:
0.00 0.00 0.00 0.00 0.05 0.16 0.08 0.15 0.01 0.00 0.10 0.35 0.41 0.39 0.42 0.55 0.61 0.75 0.71 0.68 0.73 0.64 0.64 0.59 0.50 0.44 0.52 0.72 0.83 0.84 0.93 1.00 1.01 1.04 1.11 0.81 0.69 0.43 0.32 0.23 0.12 0.01 0.00 0.00 0.00 0.00 0.00 0.00 0.00 0.00 0.00 0.00 0.00 0.00 0.00 0.03 0.26 0.40 0.50 0.71 0.51 0.47 0.60 0.58 0.37 0.27 0.23 0.14 0.23 0.26 0.24 0.22 0.28 0.24 0.37 0.55 0.60 0.62 0.61 0.57 0.53

The mean density of states of polymorph F1 at 900 K, per eV and atom, every 0.2 eV from -8 eV, with each ordering's valence top or Fermi level at 0:
0.00 0.00 0.00 0.00 0.05 0.16 0.08 0.15 0.01 0.00 0.10 0.35 0.41 0.39 0.42 0.55 0.61 0.75 0.71 0.68 0.73 0.64 0.64 0.59 0.50 0.44 0.52 0.72 0.83 0.84 0.93 1.00 1.01 1.04 1.11 0.81 0.69 0.43 0.32 0.23 0.12 0.01 0.00 0.00 0.00 0.00 0.00 0.00 0.00 0.00 0.00 0.00 0.00 0.00 0.00 0.03 0.26 0.40 0.50 0.71 0.51 0.47 0.60 0.58 0.37 0.27 0.23 0.14 0.23 0.26 0.24 0.22 0.28 0.24 0.37 0.55 0.60 0.62 0.61 0.57 0.53

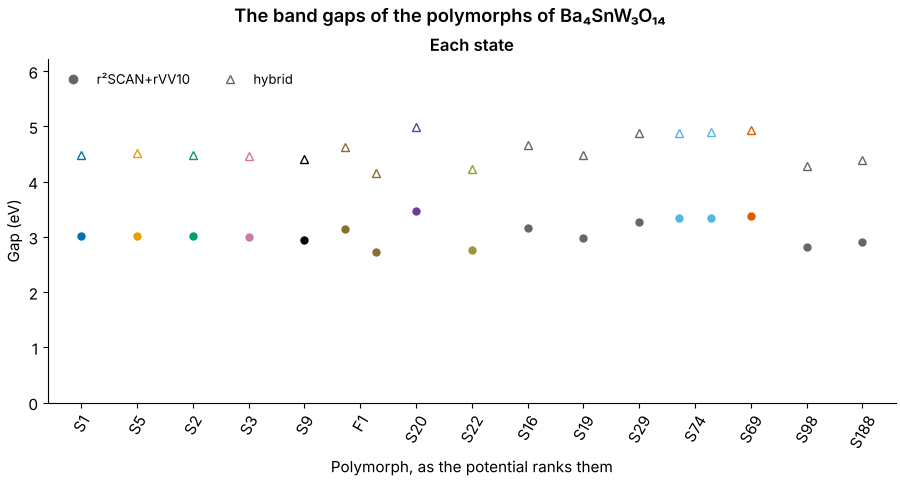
The gaps of each polymorph's states that have DFT, with the hybrid's as triangles; in r²SCAN+rVV10 S1 has 3.01 eV.

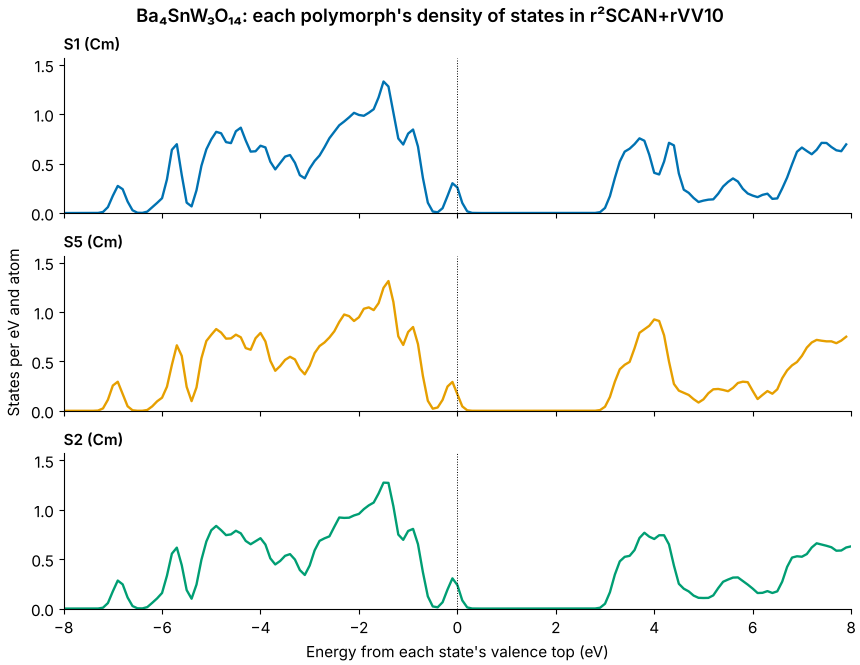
The density of states of S1, S5 and S2, the lowest 3 polymorphs in the potential at 300 K that have DFT. Each state's valence top is put at 0, and each is smeared by 0.1 eV.
